# Infrared spectrum and reflectivity: Ba12Mg7Be2As6Cl24, polymorph F1

The nominal charges in Ba12Mg7Be2As6Cl24 are Ba +2, Mg +2, Be +2, As -3 and Cl -1.

The state of this polymorph that was run is F1-1.

## The lines

A vibration absorbs infrared light if it moves charge. Its dipole p is the sum over the atoms of the Born charge times the mass-weighted eigenvector over the root of the mass. The modes are from r²SCAN+rVV10 and the Born charges from r²SCAN, both in our DFT code. A line's strength, averaged over directions, is 974.88 |p|² in km/mol of cells, with p in e/√amu. For the strongest, at 506 cm⁻¹ (A), that is 974.88 × 0.75835 = 739.3 km/mol, and the cell holds one formula unit.

| cm⁻¹ | µm | Symmetry | Strength (km/mol per formula unit) | Share of all (%) | Share along x, y, z (%) | Kinetic energy and motion |
| --- | --- | --- | --- | --- | --- | --- |
| 28.7 | 348.3 | A | 4.21 | 0.0 | 69 30 1 | Ba 54%, Cl 21%, As 18% |
| 30.7 | 326.1 | A | 2.67 | 0.0 | 96 4 0 | Ba 75%, Cl 23% |
| 32.5 | 307.9 | A | 20.9 | 0.2 | 93 4 3 | Ba 42%, Cl 26%, As 23% |
| 34.1 | 293.4 | A | 7.61 | 0.1 | 16 78 5 | Ba 45%, As 27%, Cl 19% |
| 38.6 | 258.9 | A | 2.79 | 0.0 | 29 15 57 | Ba 56%, Cl 22%, As 16% |
| 40.8 | 245.3 | A | 3.09 | 0.0 | 76 0 23 | Ba 56%, Cl 34% |
| 41.8 | 239.5 | A | 21.0 | 0.2 | 79 1 20 | Ba 66%, Cl 29% |
| 45.1 | 221.8 | A | 25.2 | 0.2 | 77 15 8 | Ba 62%, Cl 27% |
| 46.9 | 213.4 | A | 15.9 | 0.1 | 1 21 78 | Ba 78%, Cl 18% |
| 50.1 | 199.6 | A | 1.74 | 0.0 | 60 39 1 | Ba 60%, Cl 25% |
| 51.3 | 195.1 | A | 15.6 | 0.1 | 95 2 3 | Ba 67%, Cl 17% |
| 53.9 | 185.5 | A | 17.7 | 0.2 | 78 22 0 | Ba 72%, Cl 19% |
| 54.5 | 183.6 | A | 11.8 | 0.1 | 72 0 28 | Ba 84% |
| 55.2 | 181.1 | A | 24.1 | 0.2 | 73 27 1 | Ba 77%, Cl 19% |
| 56.1 | 178.3 | A | 26.9 | 0.2 | 3 0 97 | Ba 53%, Cl 28% |
| 56.5 | 177.1 | A | 21.8 | 0.2 | 58 16 26 | Ba 65%, Cl 29% |
| 58.0 | 172.5 | A | 13.2 | 0.1 | 48 0 52 | Ba 54%, Cl 22%, As 18% |
| 58.9 | 169.7 | A | 28.0 | 0.3 | 6 2 92 | Ba 69% |
| 61.6 | 162.2 | A | 4.88 | 0.0 | 20 42 38 | Ba 66%, Cl 26% |
| 62.8 | 159.3 | A | 5.25 | 0.0 | 17 71 12 | Ba 74%, Cl 18% |
| 65.1 | 153.6 | A | 9.24 | 0.1 | 68 23 9 | Ba 66%, Cl 23% |
| 65.5 | 152.6 | A | 19.6 | 0.2 | 2 3 95 | Ba 51%, Cl 30% |
| 66.4 | 150.7 | A | 1.30 | 0.0 | 1 35 64 | Ba 71%, Cl 19% |
| 67.3 | 148.7 | A | 1.67 | 0.0 | 1 0 99 | Ba 63%, Cl 25% |
| 70.1 | 142.6 | A | 6.65 | 0.1 | 33 21 46 | Ba 70%, Cl 23% |
| 71.0 | 140.8 | A | 6.06 | 0.1 | 5 21 74 | Ba 63%, Cl 25% |
| 72.4 | 138.0 | A | 26.7 | 0.2 | 54 1 45 | Ba 64%, Cl 24% |
| 72.8 | 137.4 | A | 21.1 | 0.2 | 3 29 68 | Ba 62%, Cl 20% |
| 73.4 | 136.3 | A | 29.6 | 0.3 | 67 30 3 | Ba 54%, Cl 27%, As 16% |
| 74.0 | 135.2 | A | 27.4 | 0.2 | 99 1 0 | Ba 52%, Cl 37% |
| 76.3 | 131.0 | A | 13.1 | 0.1 | 72 15 13 | Ba 63%, Cl 32% |
| 78.4 | 127.5 | A | 22.7 | 0.2 | 33 53 14 | Ba 47%, Cl 26%, As 21% |
| 82.3 | 121.6 | A | 14.4 | 0.1 | 9 69 22 | As 34%, Ba 32%, Cl 27% |
| 84.0 | 119.1 | A | 36.2 | 0.3 | 68 27 5 | Cl 52%, Ba 37% |
| 84.4 | 118.5 | A | 21.8 | 0.2 | 3 31 66 | Ba 44%, Cl 39% |
| 86.4 | 115.7 | A | 17.4 | 0.2 | 66 7 27 | Cl 44%, Ba 41% |
| 88.9 | 112.5 | A | 15.2 | 0.1 | 70 2 27 | Cl 40%, Ba 37%, As 17% |
| 91.5 | 109.3 | A | 57.9 | 0.5 | 96 4 0 | Ba 50%, Cl 30%, As 15% |
| 93.1 | 107.5 | A | 21.3 | 0.2 | 67 3 30 | Ba 54%, Cl 23%, As 18% |
| 96.2 | 104.0 | A | 8.69 | 0.1 | 31 34 35 | Ba 62%, Cl 31% |
| 96.6 | 103.6 | A | 23.8 | 0.2 | 5 13 82 | Ba 51%, Cl 35% |
| 98.4 | 101.7 | A | 23.9 | 0.2 | 11 20 69 | Ba 31%, As 31%, Cl 30% |
| 99.2 | 100.9 | A | 2.74 | 0.0 | 0 85 15 | Ba 47%, Cl 44% |
| 100.3 | 99.7 | A | 30.2 | 0.3 | 61 2 37 | As 38%, Cl 26%, Ba 23% |
| 101.6 | 98.4 | A | 54.6 | 0.5 | 9 5 86 | Cl 53%, Ba 42% |
| 102.9 | 97.2 | A | 61.0 | 0.6 | 10 70 19 | Ba 53%, Cl 37% |
| 104.3 | 95.9 | A | 47.7 | 0.4 | 46 1 53 | Cl 67%, Ba 22% |
| 105.7 | 94.6 | A | 16.8 | 0.2 | 7 90 3 | Cl 43%, Ba 40% |
| 106.7 | 93.8 | A | 6.70 | 0.1 | 0 4 96 | Cl 46%, Ba 26%, As 23% |
| 108.3 | 92.3 | A | 16.0 | 0.1 | 67 1 32 | Cl 55%, Ba 39% |
| 109.9 | 91.0 | A | 103 | 0.9 | 72 1 27 | Cl 49%, Ba 38% |
| 111.1 | 90.0 | A | 6.56 | 0.1 | 45 54 1 | Cl 51%, As 22%, Ba 21% |
| 112.0 | 89.2 | A | 20.3 | 0.2 | 51 4 46 | Cl 65%, Ba 19% |
| 113.0 | 88.5 | A | 25.8 | 0.2 | 47 29 23 | Cl 64%, Ba 20% |
| 114.8 | 87.1 | A | 21.7 | 0.2 | 65 21 14 | Cl 60%, Ba 20% |
| 115.9 | 86.3 | A | 62.2 | 0.6 | 89 11 0 | Cl 56%, Ba 23% |
| 116.0 | 86.2 | A | 52.3 | 0.5 | 55 45 0 | Cl 75%, Ba 17% |
| 117.9 | 84.8 | A | 19.9 | 0.2 | 90 2 8 | Cl 60%, As 18%, Ba 17% |
| 119.5 | 83.7 | A | 60.5 | 0.5 | 45 55 0 | Cl 67%, As 17% |
| 120.5 | 83.0 | A | 55.5 | 0.5 | 15 0 85 | Cl 64%, As 20% |
| 121.9 | 82.0 | A | 30.3 | 0.3 | 2 70 28 | Cl 67%, Ba 16% |
| 123.3 | 81.1 | A | 75.5 | 0.7 | 7 82 11 | Cl 68%, Ba 15% |
| 123.8 | 80.8 | A | 78.1 | 0.7 | 11 69 21 | Cl 49%, Ba 23%, As 22% |
| 126.3 | 79.1 | A | 141 | 1.3 | 0 90 10 | Cl 65% |
| 127.1 | 78.7 | A | 97.6 | 0.9 | 39 58 3 | Cl 84% |
| 128.7 | 77.7 | A | 69.4 | 0.6 | 47 50 3 | Cl 78% |
| 129.4 | 77.3 | A | 44.7 | 0.4 | 5 80 15 | Cl 72%, As 15% |
| 131.1 | 76.3 | A | 155 | 1.4 | 7 92 1 | Cl 63%, As 17% |
| 131.3 | 76.1 | A | 65.1 | 0.6 | 12 40 47 | Cl 73% |
| 132.8 | 75.3 | A | 59.0 | 0.5 | 42 28 30 | Cl 70%, As 16% |
| 134.4 | 74.4 | A | 121 | 1.1 | 95 1 4 | Cl 82% |
| 136.5 | 73.2 | A | 34.5 | 0.3 | 0 100 0 | Cl 46%, As 34% |
| 137.8 | 72.6 | A | 98.0 | 0.9 | 0 98 2 | Cl 82% |
| 138.5 | 72.2 | A | 351 | 3.2 | 2 90 8 | Cl 70% |
| 140.6 | 71.1 | A | 135 | 1.2 | 29 69 2 | Cl 85% |
| 140.7 | 71.1 | A | 51.4 | 0.5 | 12 47 41 | Cl 85% |
| 142.3 | 70.3 | A | 383 | 3.5 | 85 15 0 | Cl 85% |
| 142.7 | 70.1 | A | 55.7 | 0.5 | 37 56 8 | Cl 86% |
| 145.0 | 68.9 | A | 7.37 | 0.1 | 16 13 71 | Cl 80% |
| 145.9 | 68.6 | A | 210 | 1.9 | 65 35 0 | Cl 84% |
| 147.3 | 67.9 | A | 98.8 | 0.9 | 27 29 44 | Cl 65%, As 21% |
| 147.5 | 67.8 | A | 28.2 | 0.3 | 13 74 13 | Cl 50%, As 34% |
| 149.7 | 66.8 | A | 64.1 | 0.6 | 19 19 62 | Cl 68% |
| 151.2 | 66.1 | A | 117 | 1.1 | 52 47 0 | Cl 71% |
| 153.3 | 65.3 | A | 195 | 1.8 | 8 0 92 | Cl 69% |
| 155.9 | 64.2 | A | 294 | 2.7 | 7 3 90 | Cl 77% |
| 157.6 | 63.4 | A | 2.35 | 0.0 | 8 52 40 | Cl 85% |
| 158.0 | 63.3 | A | 92.8 | 0.8 | 5 1 95 | Cl 80% |
| 159.9 | 62.5 | A | 38.2 | 0.3 | 18 5 78 | Cl 63%, As 18% |
| 160.9 | 62.1 | A | 282 | 2.6 | 1 4 95 | Cl 82% |
| 162.8 | 61.4 | A | 327 | 3.0 | 0 0 100 | Cl 82% |
| 163.5 | 61.2 | A | 66.2 | 0.6 | 62 2 35 | Cl 62%, As 23% |
| 165.1 | 60.6 | A | 38.4 | 0.3 | 14 6 81 | Cl 75% |
| 165.5 | 60.4 | A | 39.6 | 0.4 | 82 18 1 | Cl 82% |
| 167.1 | 59.9 | A | 71.5 | 0.6 | 3 22 75 | Cl 77% |
| 167.4 | 59.7 | A | 6.56 | 0.1 | 13 59 28 | Cl 70%, As 19% |
| 169.9 | 58.8 | A | 53.3 | 0.5 | 0 21 79 | Cl 66%, As 22% |
| 171.0 | 58.5 | A | 13.1 | 0.1 | 1 0 99 | Cl 90% |
| 172.5 | 58.0 | A | 50.8 | 0.5 | 0 52 48 | Cl 64%, As 23% |
| 174.0 | 57.5 | A | 4.26 | 0.0 | 11 84 6 | Cl 84% |
| 175.3 | 57.0 | A | 26.6 | 0.2 | 2 69 29 | Cl 74% |
| 178.1 | 56.2 | A | 43.6 | 0.4 | 30 6 64 | Cl 63%, As 25% |
| 178.6 | 56.0 | A | 8.70 | 0.1 | 53 40 8 | Cl 81% |
| 181.4 | 55.1 | A | 39.2 | 0.4 | 46 53 1 | Cl 73% |
| 181.9 | 55.0 | A | 10.8 | 0.1 | 1 94 5 | Cl 84% |
| 183.0 | 54.7 | A | 38.0 | 0.3 | 81 2 17 | Cl 60%, As 26% |
| 184.6 | 54.2 | A | 11.9 | 0.1 | 4 12 85 | Cl 73%, As 16% |
| 185.3 | 54.0 | A | 3.70 | 0.0 | 20 80 0 | Cl 81% |
| 187.0 | 53.5 | A | 4.91 | 0.0 | 36 17 47 | Cl 89% |
| 188.1 | 53.2 | A | 0.581 | 0.0 | 55 21 23 | Cl 81% |
| 188.7 | 53.0 | A | 17.5 | 0.2 | 10 84 5 | Cl 88% |
| 189.5 | 52.8 | A | 34.2 | 0.3 | 2 17 81 | Cl 86% |
| 191.1 | 52.3 | A | 7.12 | 0.1 | 2 80 18 | Cl 85% |
| 192.4 | 52.0 | A | 37.3 | 0.3 | 86 12 2 | Cl 35%, As 32%, Mg 30% |
| 192.9 | 51.8 | A | 18.7 | 0.2 | 4 71 25 | Cl 80% |
| 193.8 | 51.6 | A | 5.65 | 0.1 | 1 11 88 | Cl 88% |
| 196.4 | 50.9 | A | 33.1 | 0.3 | 17 0 83 | Cl 86% |
| 200.1 | 50.0 | A | 7.83 | 0.1 | 0 0 100 | Cl 91% |
| 202.2 | 49.5 | A | 1.20 | 0.0 | 51 35 14 | Mg 49%, Cl 24%, As 24% |
| 202.7 | 49.3 | A | 0.915 | 0.0 | 26 0 74 | Cl 81% |
| 204.6 | 48.9 | A | 10.7 | 0.1 | 39 1 60 | Cl 85% |
| 206.9 | 48.3 | A | 5.71 | 0.1 | 81 7 12 | Cl 85% |
| 210.2 | 47.6 | A | 56.3 | 0.5 | 65 35 0 | Cl 66%, Mg 17% |
| 213.0 | 46.9 | A | 94.0 | 0.9 | 78 21 1 | Cl 42%, Mg 30%, As 23% |
| 215.9 | 46.3 | A | 16.7 | 0.2 | 39 49 12 | Cl 67%, Mg 18% |
| 217.8 | 45.9 | A | 47.0 | 0.4 | 86 13 1 | Mg 72% |
| 227.8 | 43.9 | A | 11.3 | 0.1 | 52 6 42 | Mg 62%, Cl 24% |
| 232.1 | 43.1 | A | 61.1 | 0.6 | 3 92 5 | Mg 75%, As 21% |
| 234.8 | 42.6 | A | 25.1 | 0.2 | 32 64 5 | Mg 60%, As 28% |
| 244.3 | 40.9 | A | 667 | 6.1 | 31 69 0 | Mg 71%, As 26% |
| 251.1 | 39.8 | A | 450 | 4.1 | 61 39 0 | Mg 71%, As 23% |
| 264.6 | 37.8 | A | 306 | 2.8 | 0 100 0 | Mg 73%, As 19% |
| 276.2 | 36.2 | A | 518 | 4.7 | 52 48 0 | Mg 76%, As 19% |
| 283.3 | 35.3 | A | 264 | 2.4 | 29 69 2 | Mg 74%, As 18% |
| 287.2 | 34.8 | A | 172 | 1.6 | 69 4 27 | Mg 76%, As 15% |
| 291.0 | 34.4 | A | 154 | 1.4 | 7 81 12 | Mg 74% |
| 302.8 | 33.0 | A | 265 | 2.4 | 96 0 4 | Mg 73% |
| 312.8 | 32.0 | A | 55.8 | 0.5 | 55 8 38 | Mg 49%, Be 27%, Cl 21% |
| 315.5 | 31.7 | A | 19.6 | 0.2 | 3 16 81 | Be 46%, Mg 35% |
| 324.2 | 30.8 | A | 70.0 | 0.6 | 1 95 4 | Mg 74% |
| 327.4 | 30.5 | A | 87.9 | 0.8 | 70 8 23 | Mg 76%, Cl 21% |
| 335.1 | 29.8 | A | 29.8 | 0.3 | 0 62 38 | Mg 75%, Cl 18% |
| 344.1 | 29.1 | A | 326 | 3.0 | 0 5 95 | Mg 72%, Cl 22% |
| 357.6 | 28.0 | A | 24.1 | 0.2 | 79 10 12 | Be 82% |
| 362.0 | 27.6 | A | 39.6 | 0.4 | 10 29 61 | Mg 68%, Cl 19% |
| 372.1 | 26.9 | A | 35.1 | 0.3 | 4 2 94 | Mg 75%, Cl 23% |
| 457.1 | 21.9 | A | 3.47 | 0.0 | 33 67 0 | Be 93%; stretches Be–As |
| 505.8 | 19.8 | A | 739 | 6.7 | 72 25 3 | Be 91%; stretches Be–As |
| 544.1 | 18.4 | A | 557 | 5.1 | 7 89 4 | Be 91%; stretches Be–As |
| 654.2 | 15.3 | A | 41.5 | 0.4 | 25 75 0 | Be 96%; stretches Be–As |

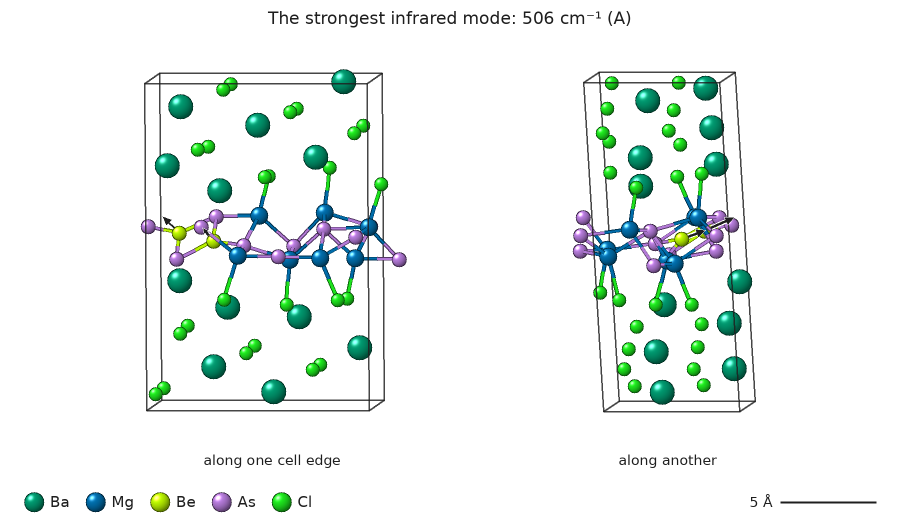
The strongest infrared mode of polymorph F1 of Ba12Mg7Be2As6Cl24, at 506 cm⁻¹ (A). Its kinetic energy and motion: Be 91%; stretches Be–As. The arrows give the atoms' displacements, much enlarged and seen along two edges of the cell. Those under 15% of the largest are left out.

## The spectrum

A line's oscillator tensor is S(αβ) = 4π(e²/4πε₀) p(α) p(β)/V, with e²/4πε₀ = 14.400 eV Å and V = 1449.56 Å³, times 521.47² to put it in cm⁻². With ε∞, from the permittivity's run, in the last row:

| cm⁻¹ | S xx | yy | zz | yz | xz | xy |
| --- | --- | --- | --- | --- | --- | --- |
| 28.7 | 101 | 44 | 2 | 8 | 12 | 67 |
| 30.7 | 89 | 3 | 0 | 1 | -6 | -17 |
| 32.5 | 673 | 30 | 25 | -27 | 129 | -142 |
| 34.1 | 43 | 208 | 14 | 53 | 24 | 95 |
| 38.6 | 28 | 14 | 55 | 28 | -39 | -20 |
| 40.8 | 82 | 0 | 25 | 3 | 45 | 6 |
| 41.8 | 580 | 4 | 147 | -24 | 292 | -48 |
| 45.1 | 673 | 130 | 74 | 98 | -223 | -295 |
| 46.9 | 6 | 114 | 435 | -223 | 53 | -27 |
| 50.1 | 36 | 23 | 1 | 4 | -5 | -29 |
| 51.3 | 517 | 9 | 18 | 12 | 95 | 68 |
| 53.9 | 478 | 136 | 0 | -6 | -12 | 255 |
| 54.5 | 297 | 0 | 114 | -7 | 184 | -11 |
| 55.2 | 609 | 222 | 6 | -36 | -60 | 368 |
| 56.1 | 29 | 3 | 905 | -54 | 163 | -10 |
| 56.5 | 440 | 119 | 199 | 154 | -296 | -228 |
| 58.0 | 220 | 0 | 238 | 5 | 229 | 5 |
| 58.9 | 55 | 20 | 899 | -134 | 222 | -33 |
| 61.6 | 34 | 72 | 64 | 68 | -47 | -50 |
| 62.8 | 31 | 130 | 22 | -53 | -26 | 63 |
| 65.1 | 218 | 74 | 29 | -47 | -80 | 127 |
| 65.5 | 12 | 24 | 648 | 124 | -88 | -17 |
| 66.4 | 0 | 16 | 29 | 21 | 4 | 3 |
| 67.3 | 1 | 0 | 57 | -3 | -5 | 0 |
| 70.1 | 76 | 50 | 106 | 73 | 90 | 61 |
| 71.0 | 11 | 44 | 156 | 83 | -42 | -22 |
| 72.4 | 504 | 12 | 415 | -70 | 457 | -77 |
| 72.8 | 23 | 210 | 501 | -324 | -107 | 69 |
| 73.4 | 685 | 313 | 31 | -99 | 146 | -463 |
| 74.0 | 949 | 6 | 0 | 0 | -3 | -77 |
| 76.3 | 328 | 68 | 61 | 64 | -142 | -149 |
| 78.4 | 261 | 422 | 108 | -214 | 168 | -332 |
| 82.3 | 46 | 344 | 109 | 194 | -71 | -126 |
| 84.0 | 861 | 342 | 59 | 141 | -225 | -542 |
| 84.4 | 25 | 233 | 501 | 341 | 112 | 76 |
| 86.4 | 402 | 41 | 163 | 82 | 256 | 128 |
| 88.9 | 372 | 13 | 144 | 43 | 231 | 69 |
| 91.5 | 1930 | 85 | 0 | 0 | -2 | -406 |
| 93.1 | 494 | 24 | 223 | -74 | 332 | -110 |
| 96.2 | 93 | 104 | 106 | -105 | 99 | -98 |
| 96.6 | 45 | 108 | 675 | 270 | -174 | -70 |
| 98.4 | 94 | 165 | 573 | 308 | -232 | -125 |
| 99.2 | 0 | 81 | 14 | -34 | -2 | 5 |
| 100.3 | 643 | 20 | 390 | 88 | -501 | -112 |
| 101.6 | 165 | 96 | 1638 | -398 | -521 | 126 |
| 102.9 | 217 | 1495 | 412 | 785 | -299 | -570 |
| 104.3 | 766 | 17 | 877 | 124 | -820 | -115 |
| 105.7 | 42 | 522 | 19 | -99 | 28 | -149 |
| 106.7 | 0 | 10 | 223 | 48 | 3 | 1 |
| 108.3 | 372 | 7 | 180 | 34 | 259 | 49 |
| 109.9 | 2565 | 38 | 970 | -192 | -1577 | 312 |
| 111.1 | 103 | 124 | 2 | 14 | 13 | 113 |
| 112.0 | 358 | 26 | 323 | -91 | 340 | -96 |
| 113.0 | 427 | 264 | 208 | -234 | -298 | 336 |
| 114.8 | 488 | 162 | 106 | -131 | -227 | 281 |
| 115.9 | 1920 | 242 | 2 | -23 | -66 | 681 |
| 116.0 | 1002 | 811 | 9 | -84 | 93 | -902 |
| 117.9 | 623 | 14 | 55 | 28 | 186 | 94 |
| 119.5 | 952 | 1152 | 3 | 56 | 51 | 1047 |
| 120.5 | 280 | 6 | 1646 | -97 | 679 | -40 |
| 121.9 | 22 | 734 | 299 | -469 | -81 | 127 |
| 123.3 | 194 | 2154 | 279 | -775 | -233 | 647 |
| 123.8 | 286 | 1873 | 562 | 1026 | 401 | 732 |
| 126.3 | 22 | 4395 | 479 | -1451 | 102 | -308 |
| 127.1 | 1339 | 1974 | 85 | -411 | -338 | 1626 |
| 128.7 | 1134 | 1213 | 71 | 292 | 283 | 1173 |
| 129.4 | 75 | 1253 | 229 | 536 | -131 | -307 |
| 131.1 | 403 | 4947 | 48 | 485 | -138 | -1413 |
| 131.3 | 282 | 915 | 1071 | -990 | 549 | -507 |
| 132.8 | 872 | 567 | 617 | 592 | 733 | 703 |
| 134.4 | 4022 | 30 | 163 | -70 | 810 | -346 |
| 136.5 | 4 | 1198 | 0 | -6 | 0 | 65 |
| 137.8 | 0 | 3354 | 59 | -445 | 1 | -11 |
| 138.5 | 230 | 10964 | 1034 | 3368 | -488 | -1589 |
| 140.6 | 1382 | 3235 | 96 | 557 | -364 | -2114 |
| 140.7 | 223 | 835 | 730 | 781 | 404 | 432 |
| 142.3 | 11343 | 1988 | 4 | 88 | 211 | 4749 |
| 142.7 | 712 | 1081 | 146 | 398 | -323 | -877 |
| 145.0 | 42 | 33 | 182 | 77 | -87 | -37 |
| 145.9 | 4719 | 2561 | 31 | -282 | 383 | -3476 |
| 147.3 | 920 | 994 | 1527 | -1232 | -1185 | 956 |
| 147.5 | 129 | 729 | 123 | -299 | 126 | -307 |
| 149.7 | 421 | 431 | 1379 | -771 | 762 | -426 |
| 151.2 | 2143 | 1925 | 16 | 177 | -187 | -2031 |
| 153.3 | 549 | 0 | 6234 | 18 | -1849 | -5 |
| 155.9 | 735 | 304 | 9200 | -1673 | -2601 | 473 |
| 157.6 | 6 | 42 | 33 | -37 | 15 | -16 |
| 158.0 | 149 | 16 | 3065 | 225 | 676 | 50 |
| 159.9 | 236 | 63 | 1032 | 255 | 494 | 122 |
| 160.9 | 92 | 350 | 9377 | 1812 | 929 | 179 |
| 162.8 | 12 | 2 | 11388 | -157 | 376 | -5 |
| 163.5 | 1441 | 52 | 814 | 205 | 1083 | 273 |
| 165.1 | 182 | 77 | 1079 | 288 | 443 | 118 |
| 165.5 | 1127 | 241 | 9 | 46 | 99 | 521 |
| 167.1 | 73 | 556 | 1859 | -1016 | -369 | 202 |
| 167.4 | 30 | 135 | 63 | -92 | -44 | 64 |
| 169.9 | 0 | 393 | 1463 | -759 | 10 | -5 |
| 171.0 | 6 | 0 | 448 | 3 | -54 | 0 |
| 172.5 | 2 | 919 | 849 | -883 | 36 | -38 |
| 174.0 | 16 | 124 | 8 | -32 | 12 | -45 |
| 175.3 | 15 | 643 | 268 | -415 | 63 | -98 |
| 178.1 | 454 | 88 | 977 | 293 | -666 | -200 |
| 178.6 | 159 | 120 | 24 | 53 | -62 | -138 |
| 181.4 | 631 | 727 | 7 | -72 | -67 | 677 |
| 181.9 | 2 | 355 | 20 | -85 | -6 | 26 |
| 183.0 | 1069 | 30 | 226 | -82 | 491 | -178 |
| 184.6 | 15 | 48 | 352 | 130 | -73 | -27 |
| 185.3 | 25 | 103 | 0 | 6 | 3 | 51 |
| 187.0 | 61 | 30 | 80 | -49 | -70 | 43 |
| 188.1 | 11 | 4 | 5 | -5 | 7 | -7 |
| 188.7 | 64 | 514 | 33 | 130 | 46 | 181 |
| 189.5 | 25 | 197 | 971 | -438 | -154 | 70 |
| 191.1 | 4 | 198 | 46 | 95 | -14 | -29 |
| 192.4 | 1118 | 150 | 32 | 69 | 188 | 409 |
| 192.9 | 26 | 464 | 161 | -273 | -64 | 109 |
| 193.8 | 2 | 22 | 173 | -62 | -17 | 6 |
| 196.4 | 192 | 0 | 960 | -2 | 429 | -1 |
| 200.1 | 1 | 0 | 272 | -3 | -12 | 0 |
| 202.2 | 21 | 15 | 6 | -9 | 11 | -18 |
| 202.7 | 8 | 0 | 23 | 2 | 14 | 1 |
| 204.6 | 145 | 3 | 224 | -25 | 180 | -20 |
| 206.9 | 162 | 14 | 23 | 18 | -62 | -47 |
| 210.2 | 1280 | 679 | 0 | 16 | 22 | 932 |
| 213.0 | 2567 | 687 | 18 | -110 | -213 | 1328 |
| 215.9 | 225 | 287 | 70 | -142 | -126 | 254 |
| 217.8 | 1408 | 209 | 19 | -64 | -165 | 543 |
| 227.8 | 206 | 22 | 166 | -61 | 185 | -68 |
| 232.1 | 55 | 1959 | 114 | -472 | -79 | 329 |
| 234.8 | 275 | 556 | 42 | -152 | -107 | 391 |
| 244.3 | 7209 | 15980 | 47 | -863 | 580 | -10733 |
| 251.1 | 9516 | 6094 | 52 | 564 | 705 | 7615 |
| 264.6 | 8 | 10607 | 40 | 655 | 19 | 300 |
| 276.2 | 9370 | 8668 | 2 | 145 | -151 | -9013 |
| 283.3 | 2691 | 6307 | 193 | -1104 | -721 | 4120 |
| 287.2 | 4157 | 229 | 1611 | 607 | 2588 | 975 |
| 291.0 | 378 | 4335 | 635 | 1658 | 490 | 1280 |
| 302.8 | 8898 | 11 | 327 | -59 | 1706 | -306 |
| 312.8 | 1062 | 148 | 732 | 329 | -882 | -396 |
| 315.5 | 20 | 111 | 550 | -247 | 106 | -48 |
| 324.2 | 26 | 2304 | 106 | -495 | 53 | -245 |
| 327.4 | 2127 | 233 | 700 | 403 | -1220 | -704 |
| 335.1 | 1 | 648 | 390 | 503 | 21 | 27 |
| 344.1 | 38 | 533 | 10788 | 2398 | -643 | -143 |
| 357.6 | 663 | 80 | 97 | 88 | -254 | -231 |
| 362.0 | 142 | 402 | 836 | 579 | -345 | -239 |
| 372.1 | 45 | 29 | 1147 | 184 | -228 | -36 |
| 457.1 | 39 | 81 | 0 | 3 | 2 | 57 |
| 505.8 | 18461 | 6402 | 880 | -2374 | -4032 | 10871 |
| 544.1 | 1332 | 17223 | 856 | 3840 | -1068 | -4790 |
| 654.2 | 362 | 1080 | 3 | -59 | -34 | 625 |
| ε∞ | 3.992 | 4.065 | 3.380 | 0.010 | -0.025 | 0.011 |

Each line is a damped oscillator, which adds S/(ω₀² − ω² − iγω) to ε∞. A harmonic calculation gives no γ, so for drawing and tabulating the curves it is set to 3 cm⁻¹ plus 2% of ω₀, which is a setting and not a result. The peaks' heights rest on that, and their areas don't. With the complex index N = √ε, the reflectivity at normal incidence is |(N − 1)/(N + 1)|² and the absorption coefficient is 4πω Im N, with ω in cm⁻¹. Where a line is strong enough for its longitudinal frequency to lie well above it compared with the damping, the real part of the permittivity along its polarisation is negative over much of the range between the two, so light of that polarisation is strongly reflected there (a reststrahlen band), with a peak reflectivity that depends on the assumed damping. The permittivity has off-diagonal entries, which mix the polarisations, so these curves from its diagonal are approximate.

| cm⁻¹ | ε xx (real, imaginary) | ε yy (real, imaginary) | ε zz (real, imaginary) | Reflectivity along x, y, z (%) | Mean absorption (cm⁻¹) |
| --- | --- | --- | --- | --- | --- |
| 8 | 11.36, 0.07 | 9.48, 0.03 | 8.58, 0.03 | 29.4 26.0 24.1 | 0.630 |
| 16 | 11.83, 0.18 | 9.63, 0.06 | 8.73, 0.06 | 30.2 26.3 24.4 | 3.14 |
| 24 | 13.13, 0.61 | 10.02, 0.18 | 9.06, 0.13 | 32.2 27.0 25.1 | 13.5 |
| 32 | 12.97, 6.70 | 10.47, 1.22 | 9.68, 0.49 | 35.5 28.1 26.4 | 157 |
| 40 | 13.25, 3.85 | 9.67, 0.52 | 10.51, 1.39 | 33.6 26.4 28.2 | 138 |
| 48 | 10.30, 3.31 | 9.62, 1.09 | 9.22, 2.65 | 29.0 26.5 26.7 | 225 |
| 56 | 6.68, 7.66 | 9.42, 2.02 | 10.81, 7.36 | 31.6 26.6 34.1 | 636 |
| 64 | 8.62, 2.14 | 9.82, 1.26 | 7.28, 3.35 | 25.1 26.9 23.9 | 313 |
| 72 | 11.65, 5.89 | 10.94, 2.13 | 6.99, 4.15 | 33.3 29.3 24.8 | 577 |
| 80 | 8.26, 2.86 | 10.34, 2.18 | 7.36, 1.53 | 25.1 28.3 21.9 | 372 |
| 88 | 9.64, 4.38 | 10.03, 1.28 | 7.85, 1.87 | 29.1 27.3 23.3 | 450 |
| 96 | 7.55, 3.27 | 12.36, 1.81 | 10.18, 3.92 | 24.3 31.4 29.4 | 580 |
| 104 | 9.87, 4.50 | 11.84, 4.29 | 5.94, 5.67 | 29.6 32.1 26.8 | 1036 |
| 112 | 8.80, 7.58 | 14.94, 3.35 | 6.18, 3.42 | 32.8 35.4 22.1 | 1071 |
| 120 | 5.66, 6.11 | 18.67, 8.53 | 8.47, 4.44 | 27.6 41.7 27.5 | 1436 |
| 128 | 9.19, 6.84 | 11.52, 18.15 | 7.95, 3.46 | 31.9 46.9 25.3 | 2090 |
| 136 | 7.97, 9.49 | 10.94, 19.20 | 9.15, 3.52 | 35.5 47.9 27.4 | 2518 |
| 144 | -1.31, 17.70 | -7.24, 13.30 | 12.23, 4.77 | 53.2 60.5 33.0 | 4284 |
| 152 | -3.96, 6.63 | -5.59, 5.57 | 16.44, 14.36 | 52.1 61.1 44.6 | 4237 |
| 160 | -0.62, 3.08 | -1.29, 2.22 | 3.74, 24.24 | 29.6 38.1 54.5 | 4010 |
| 168 | -0.60, 2.19 | 0.74, 2.33 | -10.46, 10.03 | 28.3 15.4 69.0 | 3979 |
| 176 | 1.84, 1.39 | 1.10, 2.07 | -5.97, 3.64 | 6.9 12.1 69.7 | 2815 |
| 184 | 1.72, 1.89 | 1.72, 1.60 | -3.08, 2.02 | 9.7 8.0 62.0 | 2348 |
| 192 | 2.55, 1.54 | 2.23, 1.43 | -1.85, 1.77 | 9.0 7.7 49.9 | 1935 |
| 200 | 3.22, 0.85 | 3.13, 0.62 | -1.36, 1.14 | 9.0 8.2 50.7 | 1394 |
| 208 | 4.48, 1.80 | 4.30, 0.95 | -0.48, 0.51 | 14.9 12.9 43.8 | 1234 |
| 216 | 2.85, 2.42 | 4.34, 1.16 | 0.29, 0.34 | 13.3 13.3 8.9 | 1106 |
| 224 | 3.36, 0.95 | 5.56, 0.95 | 0.84, 0.26 | 9.6 16.8 0.7 | 561 |
| 232 | 4.72, 1.03 | 6.83, 2.49 | 1.15, 0.28 | 14.3 21.8 0.5 | 809 |
| 240 | 6.47, 2.59 | 8.75, 4.85 | 1.46, 0.17 | 21.2 28.5 1.0 | 1368 |
| 248 | 4.04, 5.21 | 1.96, 6.83 | 1.75, 0.15 | 24.4 31.1 2.0 | 2899 |
| 256 | 0.77, 2.60 | 2.02, 3.30 | 1.99, 0.12 | 16.9 17.3 3.0 | 2133 |
| 264 | 2.98, 1.22 | 3.17, 5.97 | 2.24, 0.14 | 9.0 27.0 4.0 | 1914 |
| 272 | 4.92, 2.67 | 2.44, 3.78 | 2.50, 0.16 | 18.0 19.2 5.1 | 1877 |
| 280 | 2.06, 3.70 | 0.76, 4.49 | 2.84, 0.34 | 19.2 26.0 6.7 | 2959 |
| 288 | 1.28, 3.08 | -0.21, 3.17 | 2.56, 0.92 | 17.6 26.3 6.8 | 3132 |
| 296 | 2.34, 1.82 | -0.42, 1.40 | 2.42, 0.38 | 9.8 26.2 5.0 | 2049 |
| 304 | 0.88, 3.45 | 0.78, 0.58 | 2.71, 0.36 | 20.9 2.6 6.2 | 2002 |
| 312 | 0.88, 1.24 | 1.56, 0.48 | 2.94, 0.55 | 7.0 2.0 7.4 | 1198 |
| 320 | 1.57, 0.66 | 2.10, 0.69 | 2.94, 0.45 | 2.8 4.5 7.2 | 839 |
| 328 | 1.70, 0.92 | 1.71, 0.76 | 3.24, 0.64 | 4.2 3.5 8.7 | 1103 |
| 336 | 1.85, 0.33 | 1.95, 0.48 | 3.76, 1.10 | 2.7 3.3 11.3 | 803 |
| 344 | 2.23, 0.20 | 2.15, 0.35 | 2.53, 3.28 | 4.0 3.9 16.9 | 1564 |
| 352 | 2.50, 0.21 | 2.34, 0.19 | 1.22, 1.01 | 5.2 4.5 4.4 | 822 |
| 360 | 2.52, 0.27 | 2.53, 0.21 | 1.82, 0.58 | 5.3 5.3 3.1 | 550 |
| 368 | 2.64, 0.13 | 2.61, 0.13 | 2.00, 0.44 | 5.7 5.6 3.4 | 362 |
| 376 | 2.79, 0.09 | 2.75, 0.08 | 1.96, 0.31 | 6.3 6.2 3.0 | 255 |
| 384 | 2.91, 0.06 | 2.88, 0.06 | 2.15, 0.13 | 6.8 6.7 3.6 | 129 |
| 392 | 3.02, 0.05 | 2.99, 0.05 | 2.31, 0.08 | 7.3 7.1 4.3 | 91.9 |
| 400 | 3.11, 0.05 | 3.08, 0.05 | 2.42, 0.05 | 7.6 7.5 4.7 | 74.8 |
| 408 | 3.19, 0.04 | 3.17, 0.04 | 2.50, 0.04 | 8.0 7.9 5.1 | 65.2 |
| 416 | 3.27, 0.04 | 3.25, 0.04 | 2.57, 0.03 | 8.3 8.2 5.4 | 59.5 |
| 424 | 3.35, 0.04 | 3.32, 0.04 | 2.63, 0.03 | 8.6 8.5 5.6 | 56.5 |
| 432 | 3.42, 0.05 | 3.39, 0.04 | 2.68, 0.02 | 8.9 8.8 5.8 | 55.8 |
| 440 | 3.50, 0.05 | 3.46, 0.04 | 2.72, 0.02 | 9.2 9.1 6.0 | 57.6 |
| 448 | 3.57, 0.06 | 3.53, 0.05 | 2.76, 0.02 | 9.5 9.3 6.2 | 63.5 |
| 456 | 3.66, 0.07 | 3.60, 0.06 | 2.80, 0.02 | 9.8 9.6 6.3 | 78.2 |
| 464 | 3.76, 0.09 | 3.67, 0.06 | 2.83, 0.02 | 10.2 9.9 6.5 | 85.9 |
| 472 | 3.88, 0.12 | 3.76, 0.07 | 2.87, 0.02 | 10.7 10.2 6.6 | 107 |
| 480 | 4.06, 0.18 | 3.87, 0.10 | 2.90, 0.02 | 11.4 10.6 6.8 | 156 |
| 488 | 4.33, 0.35 | 4.01, 0.16 | 2.94, 0.03 | 12.4 11.2 6.9 | 271 |
| 496 | 4.74, 0.88 | 4.22, 0.36 | 2.98, 0.05 | 14.2 12.0 7.1 | 630 |
| 504 | 4.19, 2.61 | 4.10, 0.98 | 2.97, 0.14 | 16.3 12.2 7.1 | 1878 |
| 512 | 2.12, 1.48 | 3.49, 0.62 | 2.90, 0.08 | 7.8 9.6 6.8 | 1444 |
| 520 | 2.48, 0.51 | 3.76, 0.36 | 2.94, 0.04 | 5.5 10.3 6.9 | 576 |
| 528 | 2.82, 0.26 | 4.11, 0.45 | 2.98, 0.04 | 6.5 11.7 7.1 | 437 |
| 536 | 3.04, 0.21 | 4.49, 1.03 | 3.02, 0.06 | 7.4 13.6 7.3 | 716 |
| 544 | 3.09, 0.26 | 3.43, 2.32 | 2.98, 0.12 | 7.6 13.8 7.1 | 1610 |
| 552 | 3.09, 0.14 | 2.34, 1.01 | 2.94, 0.06 | 7.6 6.3 6.9 | 876 |
| 560 | 3.18, 0.07 | 2.67, 0.38 | 2.97, 0.03 | 7.9 6.0 7.1 | 341 |
| 568 | 3.26, 0.05 | 2.93, 0.19 | 3.00, 0.02 | 8.2 6.9 7.2 | 179 |
| 576 | 3.31, 0.04 | 3.09, 0.12 | 3.02, 0.01 | 8.5 7.6 7.2 | 114 |
| 584 | 3.36, 0.03 | 3.20, 0.08 | 3.03, 0.01 | 8.6 8.0 7.3 | 82.0 |
| 592 | 3.40, 0.03 | 3.29, 0.06 | 3.05, 0.01 | 8.8 8.4 7.4 | 63.3 |
| 600 | 3.43, 0.02 | 3.35, 0.05 | 3.06, 0.01 | 8.9 8.6 7.4 | 51.7 |
| 608 | 3.46, 0.02 | 3.40, 0.04 | 3.07, 0.01 | 9.1 8.8 7.5 | 44.1 |
| 616 | 3.49, 0.02 | 3.45, 0.03 | 3.08, 0.01 | 9.2 9.0 7.5 | 39.4 |
| 624 | 3.51, 0.02 | 3.49, 0.03 | 3.09, 0.00 | 9.3 9.2 7.6 | 37.1 |
| 632 | 3.54, 0.02 | 3.53, 0.03 | 3.10, 0.00 | 9.3 9.3 7.6 | 38.5 |
| 640 | 3.56, 0.02 | 3.57, 0.04 | 3.11, 0.00 | 9.4 9.5 7.6 | 48.1 |
| 648 | 3.58, 0.03 | 3.60, 0.08 | 3.12, 0.00 | 9.5 9.6 7.7 | 83.8 |
| 656 | 3.57, 0.04 | 3.55, 0.11 | 3.12, 0.00 | 9.5 9.4 7.7 | 116 |
| 664 | 3.57, 0.02 | 3.54, 0.05 | 3.13, 0.00 | 9.5 9.4 7.7 | 59.6 |
| 672 | 3.59, 0.01 | 3.57, 0.03 | 3.14, 0.00 | 9.6 9.5 7.7 | 34.7 |
| 680 | 3.61, 0.01 | 3.60, 0.02 | 3.14, 0.00 | 9.6 9.6 7.8 | 25.3 |
| 688 | 3.62, 0.01 | 3.62, 0.02 | 3.15, 0.00 | 9.7 9.7 7.8 | 20.7 |
| 696 | 3.64, 0.01 | 3.64, 0.01 | 3.16, 0.00 | 9.7 9.7 7.8 | 18.0 |
| 704 | 3.65, 0.01 | 3.66, 0.01 | 3.16, 0.00 | 9.8 9.8 7.9 | 16.1 |
| 712 | 3.66, 0.01 | 3.67, 0.01 | 3.17, 0.00 | 9.8 9.9 7.9 | 14.7 |
| 720 | 3.67, 0.01 | 3.68, 0.01 | 3.17, 0.00 | 9.9 9.9 7.9 | 13.6 |
| 728 | 3.68, 0.01 | 3.70, 0.01 | 3.18, 0.00 | 9.9 10.0 7.9 | 12.7 |
| 736 | 3.69, 0.01 | 3.71, 0.01 | 3.18, 0.00 | 9.9 10.0 7.9 | 11.9 |
| 744 | 3.69, 0.00 | 3.72, 0.01 | 3.19, 0.00 | 10.0 10.1 8.0 | 11.3 |
| 752 | 3.70, 0.00 | 3.73, 0.01 | 3.19, 0.00 | 10.0 10.1 8.0 | 10.7 |
| 760 | 3.71, 0.00 | 3.74, 0.01 | 3.20, 0.00 | 10.0 10.1 8.0 | 10.2 |

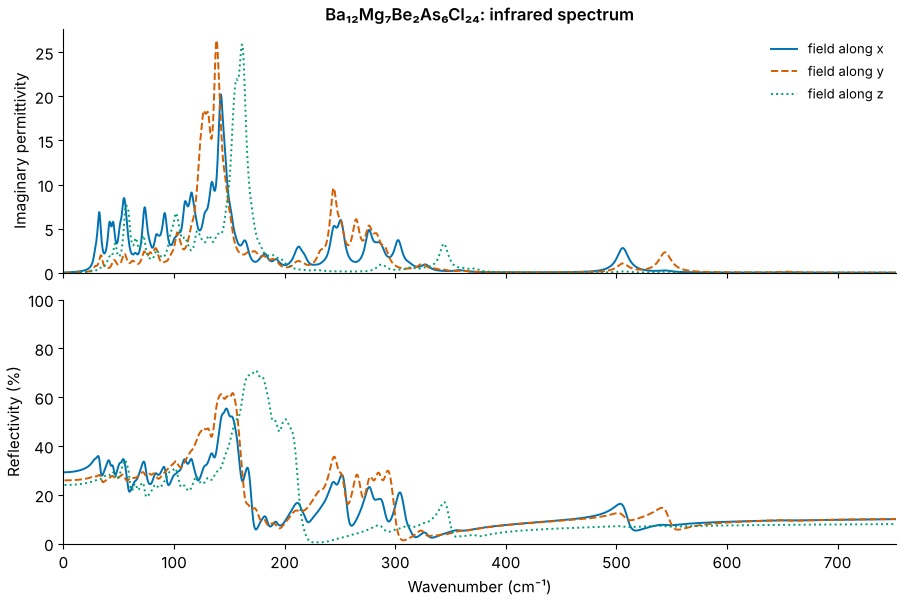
The imaginary permittivity (top) and the reflectivity at normal incidence (bottom) of polymorph F1 of Ba12Mg7Be2As6Cl24, for light polarised along each Cartesian axis. Each line has an assumed width of 3 cm⁻¹ plus 2% of its frequency.

Without damping, the widest bands of negative permittivity are 251–257 cm⁻¹ along x; 291–300 cm⁻¹ along y; 178–189 cm⁻¹ along z. A weak mode's break can end a band here, so a band taken across such breaks can be much wider. The widest bands were found on a grid that stops at some weak modes' narrow breaks and steps over others; with no break under 0.5 cm⁻¹ ending one, the widest is 303–309 cm⁻¹ along x, 151–160 cm⁻¹ along y and 163–189 cm⁻¹ along z; only bands with an end that moves by over 3% are named, and only for this ordering.

## Error bars

The whole strength is 11015 ± 91 km/mol per formula unit. Worked out again, it changes by 90.2 with the Born charges raised by the program's estimate of their error.

The error bars are numerical, and rounded up. They leave out the functional's own error, which is usually the larger, and all effects of temperature.

## Limits

Widths are assumed. Overtones, combinations, free carriers and the shifts that a powder's grains cause are left out.
